# Bound pairs of defects: Na5Zn3CuSi3Se3Cl18, polymorph F1

The nominal charges in Na5Zn3CuSi3Se3Cl18 are Na +1, Zn +2, Cu +1, Si +4, Se -2 and Cl -1.

Defects of opposite charge attract, and two antisites that undo each other can sit side by side. So the cheapest neutral exchanges or pairs of vacancies were put in one cell and relaxed, the first on its chosen site and the second on the nearest site of its kind. A vacancy near its own interstitial wasn't tried. Such a pair may heal, but where it doesn't it can be much cheaper than the two apart. Such a cell is neutral, but its dipole still meets its images. That is taken away as for two point charges, of the size that the two have when apart, in the static permittivity, and half of it joins the error bar, taken at their nominal charges if those are larger.

The supercell of 66 atoms, the settings of VASP's r²SCAN+rVV10, the formation energy and the crystal's chemical potentials are those of the native point defects. There the perfect cell's energy was −544.4114 eV, and HSE06's band edges gave E_v = 0.386 eV and a gap of 4.15 eV.

## The Cu-on-Na antisite with the Na-on-Cu antisite

The two sites are 6.27 Å apart in the perfect crystal. VASP printed this energy after each step of the relaxation, in eV, and then these last iterations.

```
   1 F= -.54175265E+03 E0= -.54175265E+03  d E =-.465968E-38
   1 F= -.54294732E+03 E0= -.54294732E+03  d E =-.542947E+03
   2 F= -.54343307E+03 E0= -.54343307E+03  d E =-.543433E+03
   3 F= -.54353197E+03 E0= -.54353197E+03  d E =-.543532E+03
   4 F= -.54358303E+03 E0= -.54358303E+03  d E =-.543583E+03
   5 F= -.54367680E+03 E0= -.54367680E+03  d E =-.543677E+03
   6 F= -.54372937E+03 E0= -.54372937E+03  d E =-.543729E+03
   7 F= -.54375070E+03 E0= -.54375070E+03  d E =-.543751E+03
   8 F= -.54376954E+03 E0= -.54376954E+03  d E =-.543770E+03
   9 F= -.54378223E+03 E0= -.54378223E+03  d E =-.543782E+03
  10 F= -.54378883E+03 E0= -.54378883E+03  d E =-.543789E+03
  11 F= -.54379500E+03 E0= -.54379500E+03  d E =-.543795E+03
  12 F= -.54380187E+03 E0= -.54380187E+03  d E =-.543802E+03
  13 F= -.54380715E+03 E0= -.54380715E+03  d E =-.543807E+03
  14 F= -.54381076E+03 E0= -.54381076E+03  d E =-.543811E+03
  15 F= -.54381478E+03 E0= -.54381478E+03  d E =-.543815E+03
  16 F= -.54381711E+03 E0= -.54381711E+03  d E =-.543817E+03
  17 F= -.54381799E+03 E0= -.54381799E+03  d E =-.543818E+03
  18 F= -.54382019E+03 E0= -.54382019E+03  d E =-.543820E+03
  19 F= -.54382207E+03 E0= -.54382207E+03  d E =-.543822E+03
   1 F= -.54382258E+03 E0= -.54382258E+03  d E =-.123864E-30
   1 F= -.54378972E+03 E0= -.54378972E+03  d E =-.886198E-32
   1 F= -.54382148E+03 E0= -.54382148E+03  d E =-.567022E-30

       N       E                     dE             d eps       ncg     rms          rms(c)
...
DAV:   9    -0.543822416034E+03    0.15043E-02   -0.11304E-02   664   0.293E-01    0.372E-01
DAV:  10    -0.543821960170E+03    0.45586E-03   -0.41674E-03   736   0.326E-01    0.143E-01
DAV:  11    -0.543821710457E+03    0.24971E-03   -0.33320E-03   776   0.270E-01    0.139E-01
DAV:  12    -0.543821715414E+03   -0.49562E-05   -0.22025E-03   616   0.140E-01    0.160E-01
DAV:  13    -0.543821508274E+03    0.20714E-03   -0.68662E-04   472   0.110E-01    0.987E-02
DAV:  14    -0.543821482688E+03    0.25586E-04   -0.42377E-04   392   0.707E-02
   1 F= -.54382148E+03 E0= -.54382148E+03  d E =-.567022E-30

  free  energy   TOTEN  =      -543.82148269 eV
  energy  without entropy=     -543.82148269  energy(sigma->0) =     -543.82148269
```

With the other k-point the same atoms gave this.

```
   1 F= -.54380314E+03 E0= -.54380314E+03  d E =-.751535E-11
```

Among the native defects, the two relaxed states gave these values.

| State | E_defect − E_perfect (eV) | Far atoms' constant (V) | E_corr (eV) | E_f against the pure elements, at E_F = 0 (eV) |
|---|---|---|---|---|
| Cu-on-Na antisite at 0 | −4.193 | 0.000 | 0.000 | 3.07 |
| Na-on-Cu antisite at 0 | 4.798 | 0.000 | 0.000 | −2.47 |

The pair's cell lies −543.8215 − (−544.4114) = 0.590 eV from the perfect one, and its largest force ended at 0.093 eV/Å. The relaxation and the second sampling of k took 22 min of wall time on 16 CPU cores. Far apart the two are cheapest at charges 0 and 0, where they cost (−4.193) + (0.000) + (4.798) + (0.000) = 0.606 eV, counting each one's difference and its correction. Their binding energy is 0.606 − (0.590) = 0.02 ± 0.01 eV, where a positive value means that they attract. The error bar covers the k-points, the corrections and the three relaxations, and leaves out strain between images and the functional. An exchange adds and removes nothing, so the pair costs 0.59 eV under any conditions.

## The Cl vacancy with the Na vacancy

The two sites are 2.65 Å apart in the perfect crystal. VASP printed this energy after each step of the relaxation, in eV, and then these last iterations.

```
   1 F= -.52992617E+03 E0= -.52992617E+03  d E =-.677522E-37
   1 F= -.53029534E+03 E0= -.53029534E+03  d E =-.530295E+03
   2 F= -.53049516E+03 E0= -.53049516E+03  d E =-.530495E+03
   3 F= -.53054352E+03 E0= -.53054352E+03  d E =-.530544E+03
   4 F= -.53056408E+03 E0= -.53056408E+03  d E =-.530564E+03
   5 F= -.53057405E+03 E0= -.53057405E+03  d E =-.530574E+03
   6 F= -.53058596E+03 E0= -.53058596E+03  d E =-.530586E+03
   7 F= -.53059572E+03 E0= -.53059572E+03  d E =-.530596E+03
   8 F= -.53060047E+03 E0= -.53060047E+03  d E =-.530600E+03
   9 F= -.53060490E+03 E0= -.53060490E+03  d E =-.530605E+03
  10 F= -.53060895E+03 E0= -.53060895E+03  d E =-.530609E+03
  11 F= -.53061152E+03 E0= -.53061152E+03  d E =-.530612E+03
  12 F= -.53061354E+03 E0= -.53061354E+03  d E =-.530614E+03
  13 F= -.53061510E+03 E0= -.53061510E+03  d E =-.530615E+03
  14 F= -.53061666E+03 E0= -.53061666E+03  d E =-.530617E+03
  15 F= -.53061808E+03 E0= -.53061808E+03  d E =-.530618E+03
  16 F= -.53061769E+03 E0= -.53061769E+03  d E =-.530618E+03
  17 F= -.53061978E+03 E0= -.53061978E+03  d E =-.530620E+03
   1 F= -.53061911E+03 E0= -.53061911E+03  d E =-.224124E-18

       N       E                     dE             d eps       ncg     rms          rms(c)
...
DAV:   3    -0.530605901876E+03    0.16038E+00   -0.71289E-01   544   0.202E+00    0.126E+00
DAV:   4    -0.530620601074E+03   -0.14699E-01   -0.23348E-01   728   0.189E+00    0.110E+00
DAV:   5    -0.530621380726E+03   -0.77965E-03   -0.20042E-02   704   0.708E-01    0.695E-01
DAV:   6    -0.530619730163E+03    0.16506E-02   -0.41549E-03   680   0.310E-01    0.339E-01
DAV:   7    -0.530619115320E+03    0.61484E-03   -0.53049E-03   632   0.280E-01    0.125E-01
DAV:   8    -0.530619110031E+03    0.52885E-05   -0.72306E-04   440   0.118E-01
   1 F= -.53061911E+03 E0= -.53061911E+03  d E =-.224124E-18

  free  energy   TOTEN  =      -530.61911003 eV
  energy  without entropy=     -530.61911003  energy(sigma->0) =     -530.61911003
```

With the other k-point the same atoms gave this.

```
   1 F= -.53059018E+03 E0= -.53059018E+03  d E =-.282559E-29
```

Among the native defects, the two relaxed states gave these values.

| State | E_defect − E_perfect (eV) | Far atoms' constant (V) | E_corr (eV) | E_f against the pure elements, at E_F = 0 (eV) |
|---|---|---|---|---|
| Cl vacancy at +1 | 6.422 | 0.145 | 0.170 | 1.03 |
| Na vacancy at −1 | 7.412 | 0.061 | 0.376 | 4.13 |

The pair's cell lies −530.6191 − (−544.4114) = 13.792 eV from the perfect one, and its largest force ended at 0.040 eV/Å. The relaxation and the second sampling of k took 9 min of wall time on 16 CPU cores. Far apart the two are cheapest at charges +1 and −1, where they cost (6.422) + (0.170) + (7.412) + (0.376) = 14.380 eV, counting each one's difference and its correction. Two such point charges attract by 0.963 eV among their images and by 0.935 eV alone, so +0.028 eV is added to the pair's cell. Their binding energy is 14.380 − (13.820) = 0.56 ± 0.13 eV, where a positive value means that they attract. The error bar covers the k-points, the corrections and the three relaxations, and leaves out strain between images and the functional. With the removed atoms returned to their reservoirs, the pair costs 0.66 eV when fixed by the rival phases.

## The Cl vacancy with the Cu vacancy

The two sites are 4.25 Å apart in the perfect crystal. VASP printed this energy after each step of the relaxation, in eV, and then these last iterations.

```
   1 F= -.52484752E+03 E0= -.52484752E+03  d E =-.361805E-28
   1 F= -.52537843E+03 E0= -.52537843E+03  d E =-.525378E+03
   2 F= -.52568929E+03 E0= -.52568929E+03  d E =-.525689E+03
   3 F= -.52580418E+03 E0= -.52580418E+03  d E =-.525804E+03
   4 F= -.52584922E+03 E0= -.52584922E+03  d E =-.525849E+03
   5 F= -.52587056E+03 E0= -.52587056E+03  d E =-.525871E+03
   6 F= -.52588444E+03 E0= -.52588444E+03  d E =-.525884E+03
   7 F= -.52589272E+03 E0= -.52589272E+03  d E =-.525893E+03
   8 F= -.52589766E+03 E0= -.52589766E+03  d E =-.525898E+03
   9 F= -.52590146E+03 E0= -.52590146E+03  d E =-.525901E+03
  10 F= -.52590344E+03 E0= -.52590344E+03  d E =-.525903E+03
  11 F= -.52590578E+03 E0= -.52590578E+03  d E =-.525906E+03
  12 F= -.52590789E+03 E0= -.52590789E+03  d E =-.525908E+03
  13 F= -.52591007E+03 E0= -.52591007E+03  d E =-.525910E+03
  14 F= -.52591127E+03 E0= -.52591127E+03  d E =-.525911E+03
  15 F= -.52591101E+03 E0= -.52591101E+03  d E =-.525911E+03
  16 F= -.52591288E+03 E0= -.52591288E+03  d E =-.525913E+03
  17 F= -.52591380E+03 E0= -.52591380E+03  d E =-.525914E+03
   1 F= -.52591462E+03 E0= -.52591462E+03  d E =-.484278E-29

       N       E                     dE             d eps       ncg     rms          rms(c)
...
DAV:   3    -0.525914796654E+03    0.18323E-01   -0.72141E-02   584   0.656E-01    0.369E-01
DAV:   4    -0.525915134726E+03   -0.33807E-03   -0.29543E-02   672   0.552E-01    0.327E-01
DAV:   5    -0.525915152055E+03   -0.17329E-04   -0.38718E-03   664   0.267E-01    0.229E-01
DAV:   6    -0.525914895275E+03    0.25678E-03   -0.40138E-04   336   0.116E-01    0.125E-01
DAV:   7    -0.525914669145E+03    0.22613E-03   -0.12639E-03   592   0.103E-01    0.784E-02
DAV:   8    -0.525914617205E+03    0.51940E-04   -0.22020E-04   304   0.621E-02
   1 F= -.52591462E+03 E0= -.52591462E+03  d E =-.484278E-29

  free  energy   TOTEN  =      -525.91461720 eV
  energy  without entropy=     -525.91461720  energy(sigma->0) =     -525.91461720
```

With the other k-point the same atoms gave this.

```
   1 F= -.52588275E+03 E0= -.52588275E+03  d E =-.239840E-24
```

Among the native defects, the two relaxed states gave these values.

| State | E_defect − E_perfect (eV) | Far atoms' constant (V) | E_corr (eV) | E_f against the pure elements, at E_F = 0 (eV) |
|---|---|---|---|---|
| Cl vacancy at +1 | 6.422 | 0.145 | 0.170 | 1.03 |
| Cu vacancy at −1 | 12.173 | 0.073 | 0.388 | 1.64 |

The pair's cell lies −525.9146 − (−544.4114) = 18.497 eV from the perfect one, and its largest force ended at 0.025 eV/Å. The relaxation and the second sampling of k took 17 min of wall time on 16 CPU cores. Far apart the two are cheapest at charges +1 and −1, where they cost (6.422) + (0.170) + (12.173) + (0.388) = 19.154 eV, counting each one's difference and its correction. Two such point charges attract by 0.684 eV among their images and by 0.620 eV alone, so +0.064 eV is added to the pair's cell. Their binding energy is 19.154 − (18.561) = 0.59 ± 0.12 eV, where a positive value means that they attract. The error bar covers the k-points, the corrections and the three relaxations, and leaves out strain between images and the functional. With the removed atoms returned to their reservoirs, the pair costs 0.88 eV when fixed by the rival phases.

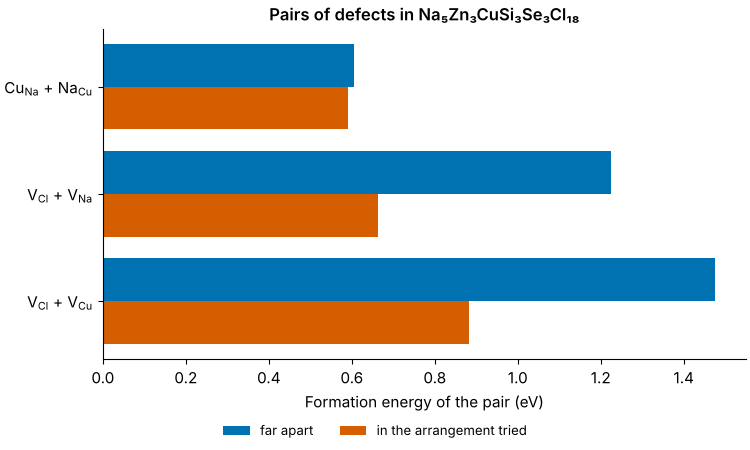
Each neutral pair's formation energy with its two defects far apart, and with the second on the nearest site of its kind to the first one's chosen site, which needn't be the closest pair in the crystal. The difference is their binding energy. A subscript is the site.

One arrangement of each pair was tried: the first defect on its chosen site, and the second on the nearest to that, which needn't be its own best. Another may bind more strongly.
